# The search for the structures of Sc5Sb2H21

The nominal charges in Sc5Sb2H21 are Sc +3, Sb +3 and H -1. A search relaxed 33310 starts, in cells of up to 56 atoms, and found 4239 distinct states, numbered from the lowest. These energies come from a learned interatomic potential, not from DFT, and are for static structures at zero pressure. They are in meV per atom above the lowest state. A structure is given by its space group, its conventional cell in Å and degrees, and one atom of each site, with its Wyckoff position and fractional coordinates. Wave vectors and meshes refer to the primitive cell that was calculated, which isn't always the one printed. An atom's neighbours are those within 1.2 times the distance of its nearest, with each distance scaled by the two atoms' covalent radii, and any within the sum of those radii.

## The course of the search

Of the states, 25 lie within 5 meV/atom of the lowest, 93 within 10, 896 within 25, 2335 within 50 and 2756 within 100. After the first search, 3 more lineages each began from starts of their own, and then all were merged. Before the merger the first search ended at +1.4 meV/atom, and the others at 0.0, +13.4 and +0.4. No start reached the lowest state directly: it came from changing or reordering another. Within 50 meV/atom of it, starts reached 2335 states, 1721 of them only once and 249 twice. By the Chao1 estimate about 5920 more in that range were missed.

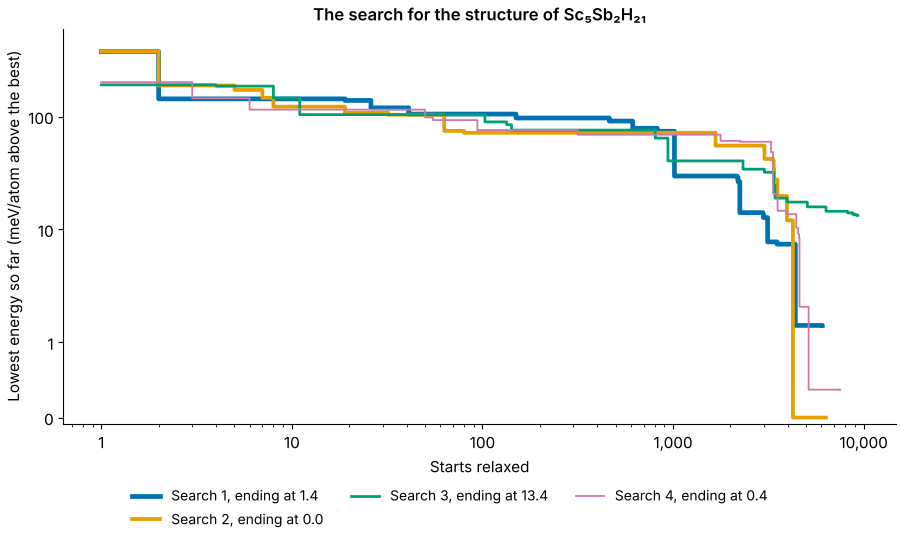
The lowest energy against the number of starts in 4 independent searches, which ended at 1.4, 0.0, 13.4 and 0.4 meV/atom above the lowest state. They were then merged, and 3,960 more starts, not shown, found nothing lower. The energy axis is linear up to 1 meV/atom and logarithmic above.

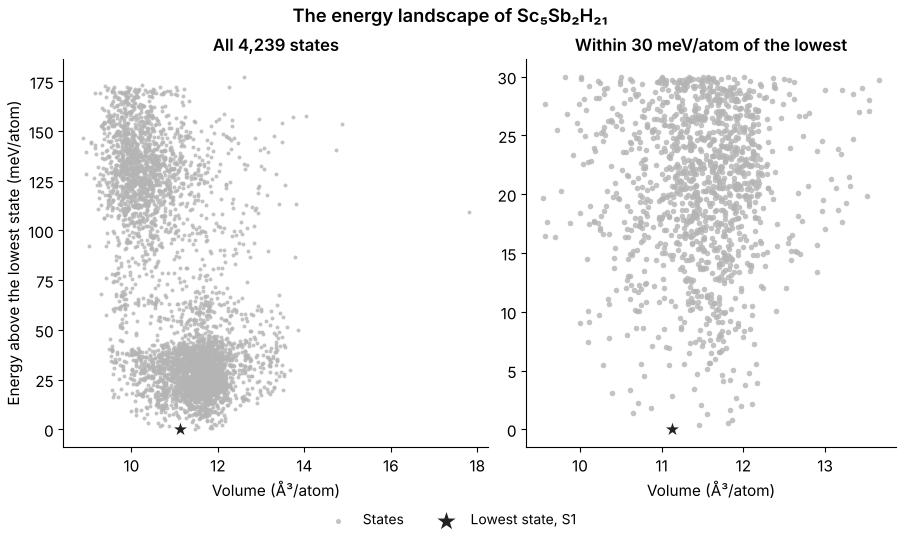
The energy and volume of the 4,239 states that the search relaxed fully, of which 1,260 lie within 30 meV/atom of the lowest. The lowest, S1, has space group P1 and 11.13 Å³/atom. Only the lower starts were followed to the end, so high states are under-counted.

## The low-lying structures

S1, with 56 atoms in the cell that was calculated:
P1; a 6.420, b 6.808, c 14.727, α 85.2, β 89.9, γ 76.3
Sc 0.497 0.657 0.655
Sc 0.553 0.427 0.395
Sc 0.385 0.099 0.291
Sc 0.357 0.226 0.601
Sc 0.691 0.876 0.471
Sc 0.995 0.663 0.656
Sc 0.054 0.424 0.425
Sc 0.889 0.106 0.292
Sc 0.853 0.222 0.604
Sc 0.195 0.871 0.471
Sb 0.643 0.983 0.752
Sb 0.753 0.722 0.277
Sb 0.186 0.984 0.749
Sb 0.209 0.719 0.276
H 0.626 0.124 0.377
H 0.428 0.925 0.558
H 0.792 0.404 0.489
H 0.032 0.484 0.042
H 0.315 0.327 0.357
H 0.692 0.896 0.990
H 0.563 0.394 0.602
H 0.908 0.145 0.134
H 0.421 0.955 0.407
H 0.982 0.590 0.815
H 0.824 0.300 0.951
H 0.737 0.696 0.583
H 0.832 0.075 0.136
H 0.285 0.466 0.689
H 0.707 0.825 0.032
H 0.069 0.499 0.804
H 0.494 0.672 0.473
H 0.873 0.227 0.918
H 0.802 0.465 0.689
H 0.587 0.290 0.258
H 0.043 0.493 0.092
H 0.134 0.123 0.371
H 0.933 0.924 0.566
H 0.625 0.154 0.524
H 0.538 0.484 0.051
H 0.842 0.331 0.359
H 0.190 0.897 0.988
H 0.327 0.407 0.487
H 0.457 0.059 0.137
H 0.917 0.984 0.417
H 0.500 0.575 0.815
H 0.331 0.308 0.955
H 0.120 0.159 0.517
H 0.349 0.134 0.134
H 0.057 0.412 0.581
H 0.202 0.840 0.034
H 0.556 0.470 0.802
H 0.988 0.686 0.478
H 0.366 0.229 0.923
H 0.238 0.691 0.582
H 0.106 0.234 0.231
H 0.539 0.497 0.100
Sc has 6 to 9 H at 1.85–2.30 Å (uncounted ones from 2.30); H–H contacts of 0.74–0.76 Å.
Volume 11.13 Å³/atom. Energy 0.0 meV/atom.
By those neighbours, the Sc polyhedra share corners, edges and faces with one another and form sheets; no two Sb share an anion. All the bonds between cations and anions together form isolated groups and sheets.

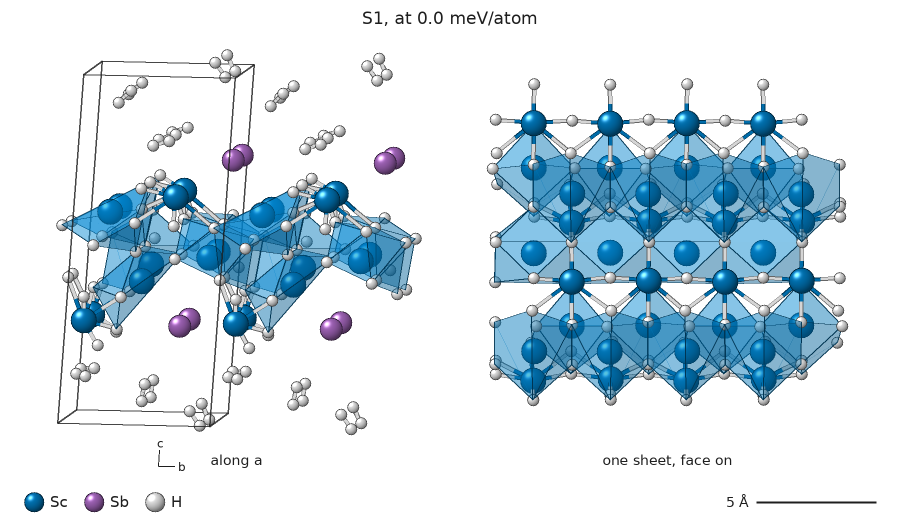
S1, at 0.0 meV/atom, seen along a (left) and as one sheet, face on (right), with its conventional cell outlined. Polyhedra are drawn round Sc where four to nine neighbours enclose it.

S2, with 56 atoms in the cell that was calculated:
P1; a 5.929, b 6.523, c 16.794, α 92.6, β 98.4, γ 90.0
Sc 0.074 0.549 0.194
Sc 0.578 0.300 0.202
Sc 0.664 0.336 0.511
Sc 0.063 0.319 0.365
Sc 0.176 0.589 0.533
Sc 0.074 0.049 0.194
Sc 0.578 0.800 0.202
Sc 0.663 0.836 0.511
Sc 0.063 0.819 0.365
Sc 0.176 0.089 0.533
Sb 0.875 0.279 0.046
Sb 0.624 0.568 0.359
Sb 0.875 0.784 0.046
Sb 0.624 0.068 0.359
H 0.134 0.601 0.766
H 0.515 0.092 0.555
H 0.853 0.591 0.554
H 0.792 0.361 0.653
H 0.145 0.576 0.422
H 0.509 0.851 0.816
H 0.260 0.303 0.229
H 0.920 0.805 0.244
H 0.666 0.346 0.654
H 0.598 0.786 0.072
H 0.323 0.333 0.482
H 0.982 0.333 0.481
H 0.915 0.043 0.804
H 0.595 0.842 0.852
H 0.515 0.591 0.554
H 0.119 0.562 0.308
H 0.739 0.048 0.182
H 0.920 0.305 0.244
H 0.786 0.498 0.821
H 0.739 0.548 0.181
H 0.139 0.670 0.732
H 0.442 0.222 0.780
H 0.203 0.847 0.605
H 0.853 0.091 0.554
H 0.784 0.855 0.653
H 0.144 0.076 0.422
H 0.364 0.530 0.941
H 0.384 0.044 0.153
H 0.354 0.042 0.966
H 0.657 0.849 0.652
H 0.598 0.284 0.073
H 0.323 0.833 0.482
H 0.982 0.832 0.481
H 0.813 0.441 0.859
H 0.238 0.514 0.934
H 0.202 0.347 0.604
H 0.119 0.062 0.308
H 0.260 0.803 0.229
H 0.384 0.544 0.152
H 0.027 0.073 0.793
H 0.237 0.021 0.944
H 0.366 0.250 0.742
Sc has 6 to 9 H at 1.85–2.38 Å (uncounted ones from 2.30); Sb has 0 or 1 H at 1.76 Å; H–H contacts of 0.74–0.76 Å.
Volume 11.46 Å³/atom. Energy +0.4 meV/atom.
By those neighbours, the Sc polyhedra share corners, edges and faces with one another and form sheets; no two Sb share an anion. All the bonds between cations and anions together form isolated groups and sheets.

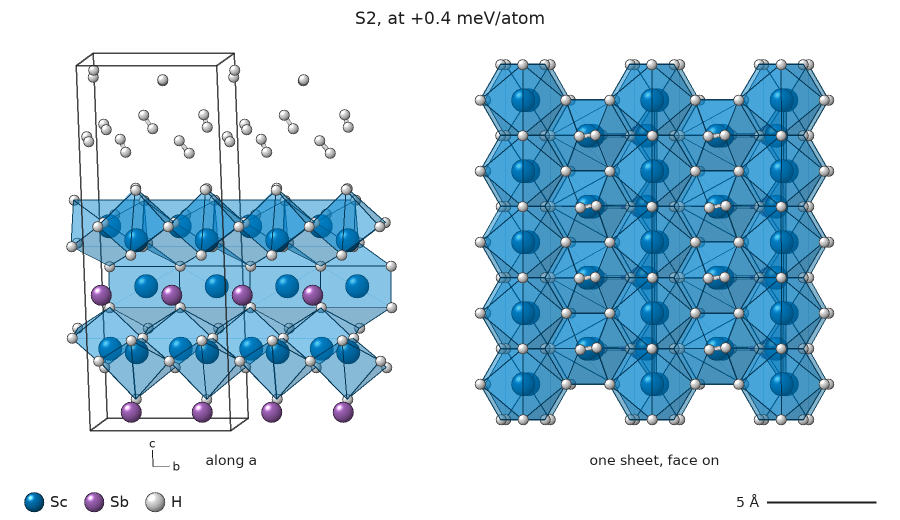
S2, at +0.4 meV/atom, seen along a (left) and as one sheet, face on (right), with its conventional cell outlined. Polyhedra are drawn round Sc.

S3, with 56 atoms in the cell that was calculated:
P1; a 6.413, b 6.807, c 15.770, α 81.3, β 88.2, γ 76.4
Sc 0.520 0.171 0.633
Sc 0.446 0.527 0.429
Sc 0.606 0.913 0.303
Sc 0.662 0.633 0.594
Sc 0.309 0.053 0.471
Sc 0.019 0.170 0.652
Sc 0.948 0.537 0.398
Sc 0.111 0.920 0.301
Sc 0.154 0.634 0.598
Sc 0.817 0.048 0.471
Sb 0.376 0.805 0.732
Sb 0.285 0.309 0.288
Sb 0.828 0.803 0.735
Sb 0.743 0.304 0.289
H 0.367 0.854 0.376
H 0.579 0.950 0.555
H 0.175 0.516 0.488
H 0.136 0.972 0.152
H 0.655 0.652 0.364
H 0.184 0.968 0.950
H 0.450 0.464 0.573
H 0.959 0.607 0.123
H 0.583 0.979 0.418
H 0.048 0.189 0.795
H 0.201 0.503 0.966
H 0.259 0.181 0.574
H 0.942 0.658 0.078
H 0.711 0.342 0.678
H 0.160 0.074 0.960
H 0.936 0.256 0.786
H 0.516 0.236 0.485
H 0.165 0.547 0.921
H 0.238 0.344 0.678
H 0.385 0.819 0.244
H 0.028 0.045 0.156
H 0.871 0.849 0.383
H 0.082 0.954 0.558
H 0.383 0.744 0.514
H 0.584 0.957 0.151
H 0.183 0.659 0.364
H 0.715 0.881 0.940
H 0.716 0.511 0.486
H 0.449 0.674 0.061
H 0.084 0.989 0.413
H 0.497 0.199 0.843
H 0.777 0.403 0.982
H 0.889 0.743 0.522
H 0.439 0.631 0.107
H 0.953 0.458 0.597
H 0.688 0.941 0.977
H 0.459 0.311 0.829
H 0.012 0.250 0.468
H 0.704 0.378 0.951
H 0.787 0.176 0.575
H 0.906 0.748 0.270
H 0.650 0.034 0.154
Sc has 6 to 9 H at 1.85–2.30 Å (uncounted ones from 2.31); H–H contacts of 0.74–0.76 Å.
Volume 11.81 Å³/atom. Energy +0.5 meV/atom.
By those neighbours, the Sc polyhedra share corners, edges and faces with one another and form sheets; no two Sb share an anion. All the bonds between cations and anions together form isolated groups and sheets.

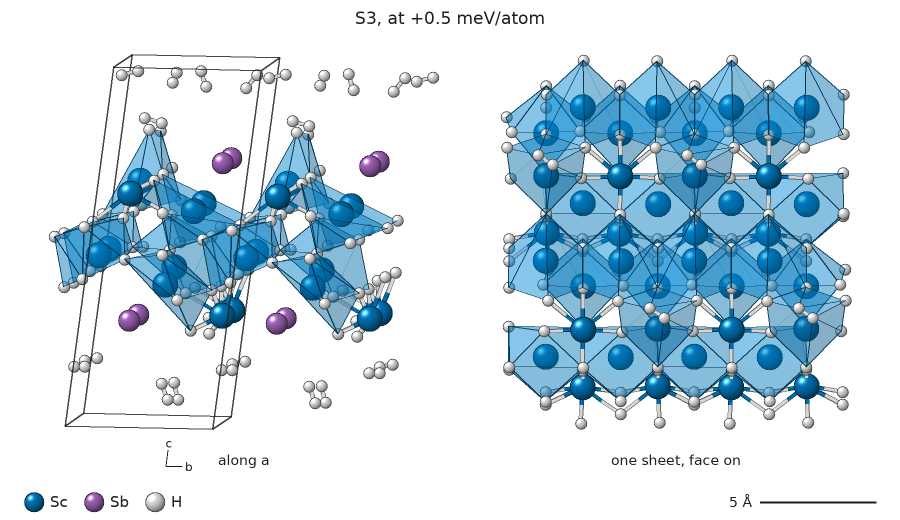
S3, at +0.5 meV/atom, seen along a (left) and as one sheet, face on (right), with its conventional cell outlined. Polyhedra are drawn round Sc where four to nine neighbours enclose it.

S4, with 56 atoms in the cell that was calculated:
P1; a 5.926, b 6.521, c 17.286, α 95.3, β 92.8, γ 90.0
Sc 0.027 0.377 0.200
Sc 0.526 0.629 0.208
Sc 0.611 0.702 0.507
Sc 0.131 0.667 0.366
Sc 0.111 0.457 0.528
Sc 0.027 0.877 0.201
Sc 0.526 0.129 0.208
Sc 0.611 0.202 0.507
Sc 0.131 0.168 0.366
Sc 0.111 0.958 0.528
Sb 0.144 0.593 0.058
Sb 0.568 0.416 0.360
Sb 0.144 0.091 0.058
Sb 0.568 0.916 0.360
H 0.324 0.535 0.755
H 0.783 0.962 0.549
H 0.446 0.463 0.549
H 0.561 0.732 0.644
H 0.081 0.431 0.421
H 0.106 0.300 0.846
H 0.859 0.635 0.235
H 0.208 0.139 0.250
H 0.687 0.745 0.644
H 0.436 0.098 0.083
H 0.935 0.695 0.478
H 0.276 0.695 0.478
H 0.572 0.986 0.799
H 0.129 0.234 0.878
H 0.783 0.463 0.549
H 0.044 0.404 0.310
H 0.355 0.874 0.189
H 0.208 0.639 0.249
H 0.812 0.602 0.794
H 0.355 0.374 0.189
H 0.257 0.467 0.726
H 0.999 0.967 0.758
H 0.125 0.225 0.598
H 0.446 0.963 0.548
H 0.564 0.238 0.644
H 0.081 0.931 0.421
H 0.598 0.340 0.961
H 0.693 0.867 0.161
H 0.606 0.846 0.962
H 0.691 0.232 0.644
H 0.436 0.599 0.083
H 0.936 0.195 0.479
H 0.276 0.195 0.478
H 0.750 0.521 0.812
H 0.714 0.311 0.949
H 0.123 0.724 0.597
H 0.044 0.904 0.311
H 0.859 0.135 0.234
H 0.693 0.367 0.161
H 0.474 0.050 0.789
H 0.721 0.811 0.952
H 0.040 0.892 0.726
Sc has 6 to 9 H at 1.85–2.39 Å (uncounted ones from 2.30); Sb has 0 or 1 H at 1.76 Å; H–H contacts of 0.74–0.76 Å.
Volume 11.86 Å³/atom. Energy +0.8 meV/atom.
By those neighbours, the Sc polyhedra share corners, edges and faces with one another and form sheets; no two Sb share an anion. All the bonds between cations and anions together form isolated groups and sheets.

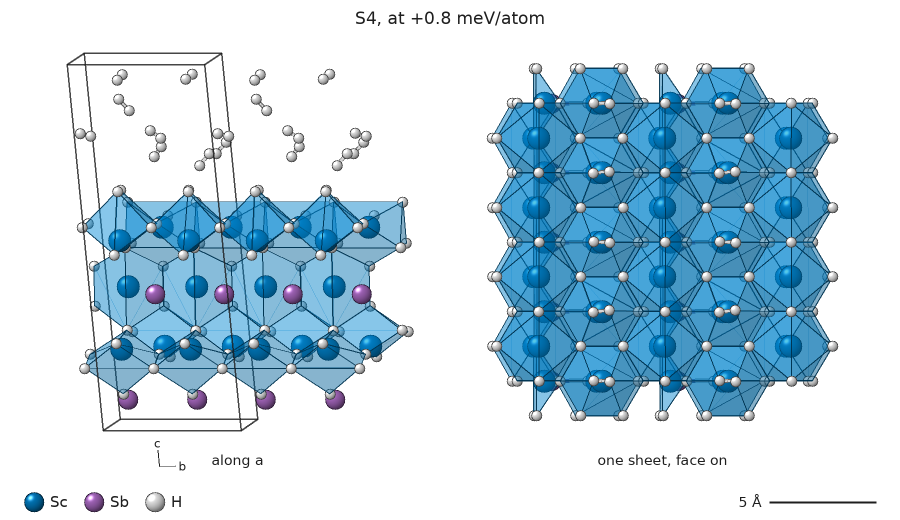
S4, at +0.8 meV/atom, seen along a (left) and as one sheet, face on (right), with its conventional cell outlined. Polyhedra are drawn round Sc.

S5, with 56 atoms in the cell that was calculated:
P1; a 5.868, b 6.323, c 17.675, α 94.4, β 98.3, γ 90.1
Sc 0.017 0.510 0.196
Sc 0.461 0.267 0.130
Sc 0.658 0.337 0.517
Sc 0.028 0.300 0.361
Sc 0.164 0.590 0.525
Sc 0.014 0.019 0.190
Sc 0.538 0.766 0.205
Sc 0.661 0.838 0.520
Sc 0.170 0.802 0.354
Sc 0.164 0.087 0.525
Sb 0.915 0.262 0.049
Sb 0.606 0.560 0.369
Sb 0.748 0.686 0.060
Sb 0.604 0.053 0.368
H 0.294 0.627 0.766
H 0.186 0.354 0.594
H 0.852 0.592 0.558
H 0.783 0.382 0.652
H 0.117 0.570 0.416
H 0.553 0.950 0.857
H 0.224 0.779 0.241
H 0.881 0.779 0.246
H 0.658 0.358 0.653
H 0.097 0.808 0.935
H 0.320 0.329 0.480
H 0.963 0.328 0.476
H 0.959 0.038 0.802
H 0.630 0.917 0.892
H 0.502 0.595 0.557
H 0.106 0.527 0.304
H 0.669 0.040 0.182
H 0.665 0.479 0.199
H 0.810 0.473 0.856
H 0.908 0.271 0.248
H 0.273 0.685 0.731
H 0.477 0.186 0.755
H 0.216 0.854 0.596
H 0.852 0.099 0.558
H 0.783 0.870 0.654
H 0.116 0.057 0.416
H 0.392 0.410 0.901
H 0.311 0.967 0.141
H 0.465 0.124 0.013
H 0.655 0.857 0.653
H 0.249 0.265 0.212
H 0.323 0.829 0.477
H 0.967 0.830 0.487
H 0.777 0.521 0.819
H 0.283 0.353 0.884
H 0.502 0.098 0.557
H 0.101 0.050 0.300
H 0.315 0.547 0.149
H 0.199 0.810 0.914
H 0.012 0.105 0.776
H 0.333 0.137 0.013
H 0.394 0.148 0.721
Sc has 6 to 9 H at 1.89–2.38 Å (uncounted ones from 2.36); H–H contacts of 0.74–0.77 Å.
Volume 11.55 Å³/atom. Energy +1.3 meV/atom.
By those neighbours, the Sc polyhedra share corners, edges and faces with one another and form sheets; no two Sb share an anion. All the bonds between cations and anions together form isolated groups and sheets.

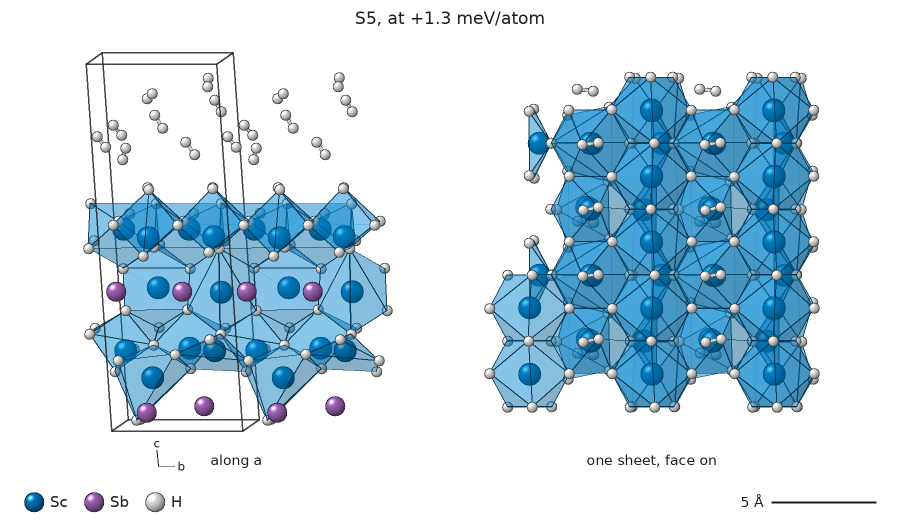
S5, at +1.3 meV/atom, seen along a (left) and as one sheet, face on (right), with its conventional cell outlined. Polyhedra are drawn round Sc.

S6, with 56 atoms in the cell that was calculated:
P1; a 3.304, b 13.413, c 13.581, α 93.0, β 96.9, γ 90.0
Sc 0.528 0.014 0.160
Sc 0.350 0.027 0.802
Sc 0.948 0.144 0.999
Sc 0.921 0.867 0.945
Sc 0.140 0.032 0.383
Sc 0.366 0.299 0.833
Sc 0.060 0.808 0.224
Sc 0.745 0.978 0.589
Sc 0.468 0.680 0.039
Sc 0.926 0.478 0.955
Sb 0.873 0.669 0.848
Sb 0.652 0.846 0.405
Sb 0.796 0.175 0.692
Sb 0.476 0.322 0.057
H 0.535 0.873 0.173
H 0.398 0.153 0.899
H 0.596 0.078 0.300
H 0.827 0.955 0.756
H 0.447 0.541 0.998
H 0.541 0.722 0.187
H 0.783 0.832 0.668
H 0.681 0.070 0.462
H 0.448 0.822 0.999
H 0.465 0.077 0.034
H 0.985 0.960 0.074
H 0.899 0.023 0.901
H 0.619 0.306 0.328
H 0.235 0.688 0.567
H 0.311 0.417 0.721
H 0.098 0.644 0.270
H 0.985 0.771 0.073
H 0.384 0.445 0.871
H 0.211 0.010 0.522
H 0.283 0.962 0.666
H 0.677 0.621 0.453
H 0.057 0.193 0.434
H 0.548 0.492 0.216
H 0.754 0.505 0.602
H 0.142 0.449 0.416
H 0.680 0.358 0.494
H 0.257 0.677 0.620
H 0.565 0.287 0.275
H 0.092 0.671 0.320
H 0.293 0.371 0.687
H 0.756 0.814 0.613
H 0.987 0.599 0.077
H 0.871 0.367 0.843
H 0.067 0.967 0.239
H 0.382 0.901 0.867
H 0.021 0.108 0.147
H 0.237 0.200 0.405
H 0.647 0.570 0.429
H 0.775 0.537 0.649
H 0.586 0.523 0.263
H 0.131 0.432 0.363
H 0.700 0.321 0.533
Sc has 6 to 9 H at 1.89–2.32 Å; H–H contacts of 0.74–0.76 Å.
Volume 10.65 Å³/atom. Energy +1.4 meV/atom.
By those neighbours, the Sc polyhedra share corners, edges and faces with one another and form a three-dimensional network; no two Sb share an anion. All the bonds between cations and anions together form isolated groups and a three-dimensional network.

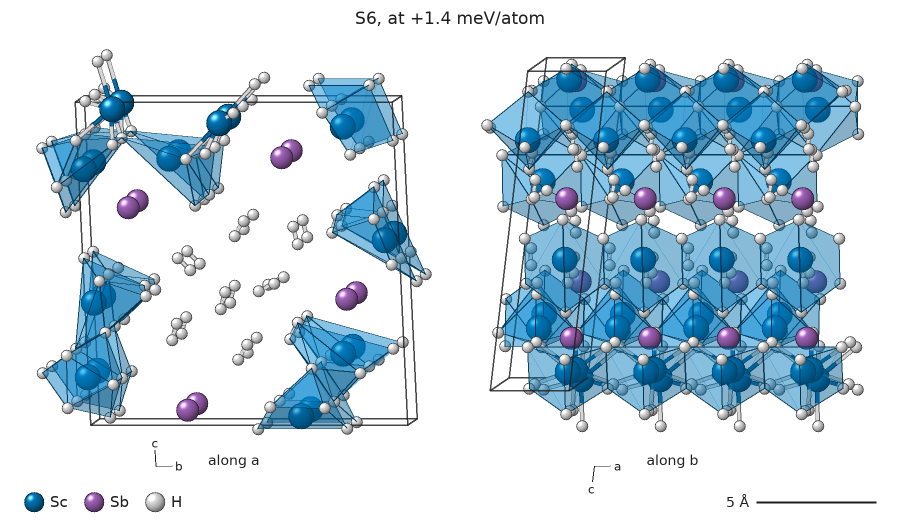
S6, at +1.4 meV/atom, seen along a (left) and along b (right), with its conventional cell outlined. Polyhedra are drawn round Sc where four to nine neighbours enclose it.

S7, with 56 atoms in the cell that was calculated:
P1; a 5.868, b 6.319, c 18.281, α 80.8, β 82.2, γ 89.9
Sc 0.599 0.056 0.798
Sc 0.045 0.254 0.863
Sc 0.738 0.698 0.478
Sc 0.608 0.376 0.637
Sc 0.232 0.442 0.485
Sc 0.597 0.542 0.804
Sc 0.120 0.806 0.789
Sc 0.738 0.195 0.478
Sc 0.750 0.869 0.644
Sc 0.236 0.944 0.482
Sb 0.501 0.206 0.941
Sb 0.186 0.121 0.629
Sb 0.335 0.788 0.931
Sb 0.183 0.628 0.630
H 0.345 0.504 0.353
H 0.075 0.709 0.447
H 0.761 0.478 0.409
H 0.684 0.796 0.245
H 0.694 0.142 0.583
H 0.228 0.327 0.104
H 0.806 0.816 0.754
H 0.462 0.820 0.750
H 0.718 0.750 0.282
H 0.717 0.575 0.079
H 0.898 0.924 0.524
H 0.542 0.929 0.514
H 0.014 0.281 0.250
H 0.149 0.412 0.115
H 0.539 0.425 0.525
H 0.688 0.111 0.693
H 0.252 0.516 0.812
H 0.247 0.089 0.795
H 0.846 0.063 0.122
H 0.490 0.329 0.748
H 0.216 0.505 0.354
H 0.234 0.017 0.351
H 0.426 0.215 0.445
H 0.789 0.978 0.408
H 0.572 0.337 0.231
H 0.693 0.656 0.583
H 0.289 0.835 0.129
H 0.895 0.563 0.852
H 0.050 0.321 0.977
H 0.463 0.347 0.214
H 0.832 0.310 0.783
H 0.895 0.426 0.521
H 0.076 0.212 0.446
H 0.742 0.052 0.104
H 0.256 0.838 0.170
H 0.426 0.707 0.445
H 0.683 0.585 0.697
H 0.899 0.988 0.844
H 0.814 0.643 0.058
H 0.943 0.238 0.286
H 0.919 0.307 0.978
H 0.358 0.984 0.351
Sc has 6 to 9 H at 1.89–2.22 Å; H–H contacts of 0.74–0.77 Å.
Volume 11.84 Å³/atom. Energy +1.6 meV/atom.
By those neighbours, the Sc polyhedra share corners, edges and faces with one another and form sheets; no two Sb share an anion. All the bonds between cations and anions together form isolated groups and sheets.

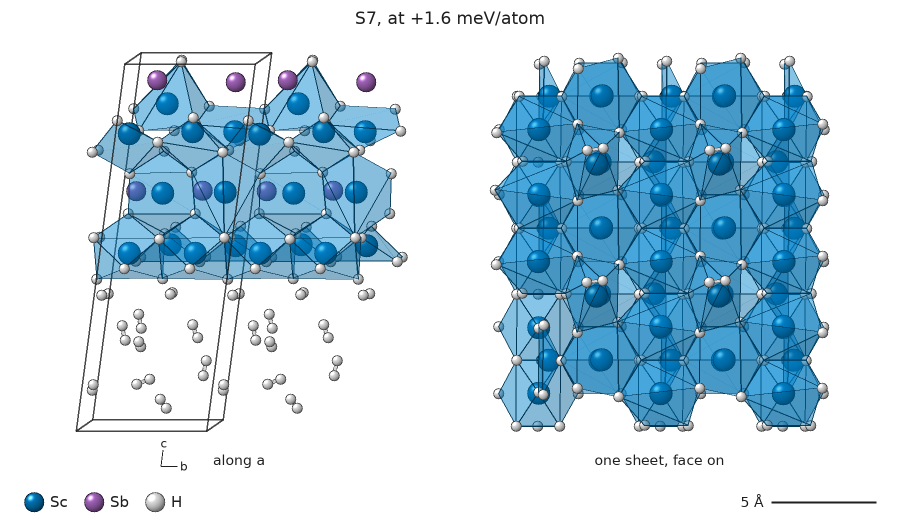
S7, at +1.6 meV/atom, seen along a (left) and as one sheet, face on (right), with its conventional cell outlined. Polyhedra are drawn round Sc.

S8, with 56 atoms in the cell that was calculated:
P1; a 3.302, b 13.580, c 13.723, α 94.8, β 90.1, γ 96.9
Sc 0.464 0.832 0.983
Sc 0.645 0.196 0.970
Sc 0.044 0.993 0.875
Sc 0.078 0.060 0.120
Sc 0.853 0.612 0.968
Sc 0.623 0.149 0.697
Sc 0.938 0.778 0.188
Sc 0.249 0.407 0.018
Sc 0.533 0.969 0.305
Sc 0.079 0.059 0.498
Sb 0.129 0.161 0.319
Sb 0.345 0.596 0.150
Sb 0.194 0.298 0.824
Sb 0.025 0.951 0.670
H 0.464 0.832 0.124
H 0.099 0.103 0.979
H 0.396 0.691 0.925
H 0.171 0.248 0.040
H 0.549 0.999 0.447
H 0.460 0.818 0.271
H 0.214 0.334 0.163
H 0.311 0.532 0.929
H 0.552 0.008 0.167
H 0.509 0.923 0.883
H 0.015 0.934 0.018
H 0.590 0.087 0.850
H 0.366 0.699 0.712
H 0.775 0.440 0.311
H 0.612 0.283 0.597
H 0.887 0.738 0.351
H 0.014 0.930 0.215
H 0.610 0.122 0.554
H 0.783 0.475 0.991
H 0.713 0.333 0.036
H 0.338 0.557 0.383
H 0.934 0.569 0.807
H 0.477 0.803 0.505
H 0.265 0.404 0.502
H 0.857 0.600 0.562
H 0.308 0.512 0.653
H 0.736 0.387 0.322
H 0.499 0.747 0.722
H 0.926 0.689 0.326
H 0.776 0.306 0.634
H 0.242 0.389 0.180
H 0.016 0.934 0.379
H 0.133 0.170 0.625
H 0.928 0.759 0.035
H 0.619 0.144 0.099
H 0.965 0.834 0.895
H 0.766 0.602 0.802
H 0.333 0.584 0.432
H 0.215 0.359 0.467
H 0.414 0.754 0.477
H 0.876 0.654 0.577
H 0.305 0.470 0.685
Sc has 4 to 9 H at 1.90–2.34 Å (uncounted ones from 2.28); H–H contacts of 0.74–0.76 Å.
Volume 10.87 Å³/atom. Energy +1.8 meV/atom.
By those neighbours, the Sc polyhedra share corners, edges and faces with one another and form a three-dimensional network; no two Sb share an anion. All the bonds between cations and anions together form isolated groups and a three-dimensional network.

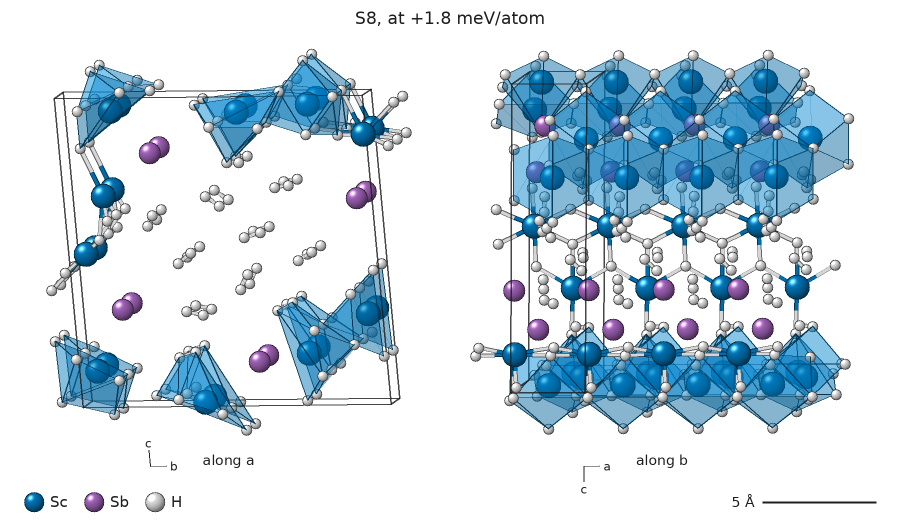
S8, at +1.8 meV/atom, seen along a (left) and along b (right), with its conventional cell outlined. Polyhedra are drawn round Sc where four to nine neighbours enclose it.

S9, with 56 atoms in the cell that was calculated:
P1; a 6.418, b 6.800, c 15.919, α 92.0, β 95.9, γ 103.7
Sc 0.344 0.185 0.350
Sc 0.482 0.500 0.593
Sc 0.347 0.863 0.690
Sc 0.222 0.634 0.402
Sc 0.596 0.026 0.522
Sc 0.842 0.179 0.350
Sc 0.974 0.493 0.565
Sc 0.851 0.855 0.688
Sc 0.716 0.636 0.398
Sc 0.100 0.031 0.522
Sb 0.459 0.826 0.261
Sb 0.720 0.244 0.702
Sb 0.004 0.827 0.264
Sb 0.176 0.248 0.703
H 0.561 0.809 0.609
H 0.306 0.949 0.441
H 0.692 0.492 0.505
H 0.754 0.225 0.956
H 0.257 0.613 0.628
H 0.462 0.894 0.049
H 0.428 0.465 0.401
H 0.919 0.869 0.837
H 0.347 0.968 0.581
H 0.778 0.201 0.202
H 0.580 0.462 0.063
H 0.607 0.170 0.418
H 0.842 0.937 0.835
H 0.122 0.365 0.320
H 0.452 0.953 0.011
H 0.871 0.294 0.212
H 0.399 0.229 0.520
H 0.644 0.531 0.099
H 0.639 0.366 0.319
H 0.560 0.683 0.721
H 0.765 0.272 0.914
H 0.071 0.812 0.616
H 0.809 0.947 0.434
H 0.514 0.730 0.473
H 0.262 0.239 0.958
H 0.783 0.608 0.626
H 0.959 0.911 0.055
H 0.227 0.489 0.508
H 0.469 0.958 0.833
H 0.840 0.935 0.572
H 0.299 0.216 0.201
H 0.074 0.453 0.060
H 0.011 0.728 0.479
H 0.364 0.881 0.836
H 0.927 0.453 0.420
H 0.968 0.965 0.016
H 0.354 0.326 0.213
H 0.891 0.214 0.516
H 0.135 0.530 0.094
H 0.109 0.175 0.419
H 0.088 0.748 0.746
H 0.262 0.263 0.913
Sc has 6 to 9 H at 1.85–2.30 Å (uncounted ones from 2.30); H–H contacts of 0.74–0.76 Å.
Volume 11.97 Å³/atom. Energy +1.9 meV/atom.
By those neighbours, the Sc polyhedra share corners, edges and faces with one another and form sheets; no two Sb share an anion. All the bonds between cations and anions together form isolated groups and sheets.

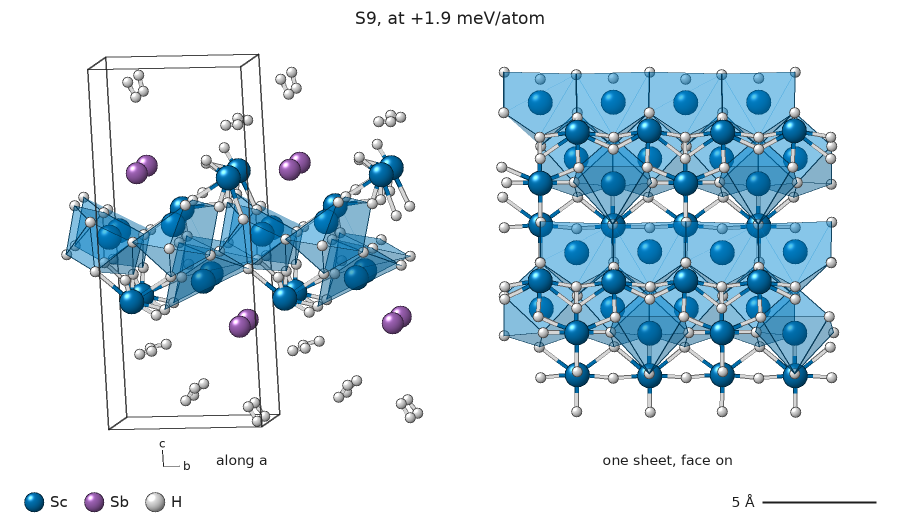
S9, at +1.9 meV/atom, seen along a (left) and as one sheet, face on (right), with its conventional cell outlined. Polyhedra are drawn round Sc where four to nine neighbours enclose it.

S10, with 56 atoms in the cell that was calculated:
P1; a 5.914, b 6.522, c 16.861, α 92.4, β 98.1, γ 90.0
Sc 0.069 0.544 0.193
Sc 0.584 0.295 0.207
Sc 0.671 0.328 0.514
Sc 0.172 0.311 0.359
Sc 0.175 0.578 0.532
Sc 0.069 0.043 0.193
Sc 0.576 0.795 0.203
Sc 0.663 0.828 0.513
Sc 0.053 0.812 0.365
Sc 0.175 0.081 0.531
Sb 0.869 0.276 0.048
Sb 0.614 0.563 0.361
Sb 0.867 0.781 0.047
Sb 0.613 0.060 0.361
H 0.134 0.597 0.765
H 0.220 0.337 0.603
H 0.854 0.585 0.556
H 0.794 0.350 0.654
H 0.131 0.564 0.420
H 0.506 0.849 0.816
H 0.263 0.299 0.240
H 0.917 0.799 0.244
H 0.667 0.336 0.655
H 0.590 0.783 0.074
H 0.330 0.324 0.479
H 0.987 0.325 0.485
H 0.912 0.046 0.804
H 0.588 0.841 0.854
H 0.515 0.581 0.555
H 0.107 0.563 0.305
H 0.737 0.043 0.184
H 0.926 0.299 0.245
H 0.790 0.498 0.824
H 0.736 0.543 0.183
H 0.141 0.662 0.730
H 0.441 0.222 0.780
H 0.195 0.837 0.602
H 0.854 0.079 0.556
H 0.777 0.847 0.655
H 0.131 0.071 0.420
H 0.360 0.525 0.945
H 0.385 0.048 0.156
H 0.350 0.042 0.969
H 0.650 0.837 0.654
H 0.596 0.280 0.077
H 0.321 0.824 0.482
H 0.978 0.824 0.480
H 0.814 0.441 0.862
H 0.233 0.526 0.935
H 0.515 0.084 0.555
H 0.107 0.048 0.306
H 0.255 0.797 0.225
H 0.385 0.531 0.156
H 0.028 0.061 0.794
H 0.236 0.021 0.945
H 0.370 0.246 0.742
Sc has 6 to 9 H at 1.87–2.38 Å (uncounted ones from 2.34); Sb has 0 or 1 H at 1.76 Å; H–H contacts of 0.74–0.76 Å.
Volume 11.49 Å³/atom. Energy +2.1 meV/atom.
By those neighbours, the Sc polyhedra share corners, edges and faces with one another and form sheets; no two Sb share an anion. All the bonds between cations and anions together form isolated groups and sheets.

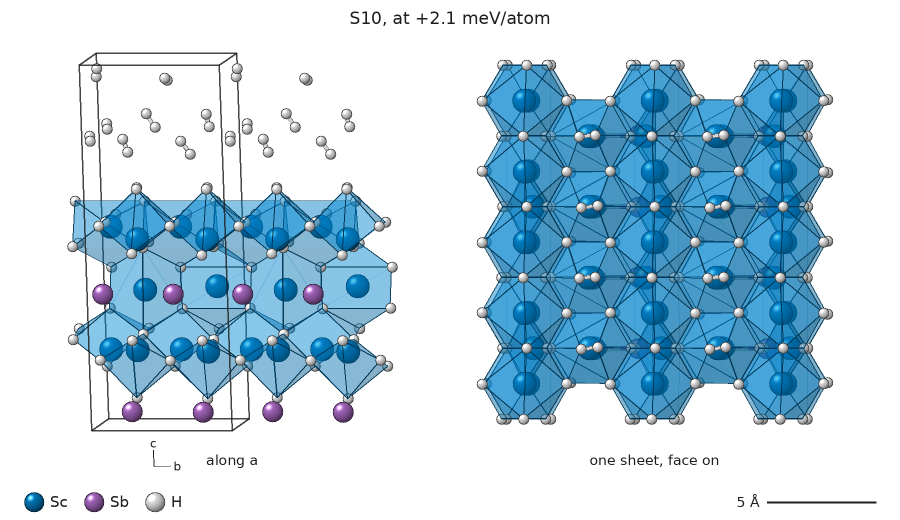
S10, at +2.1 meV/atom, seen along a (left) and as one sheet, face on (right), with its conventional cell outlined. Polyhedra are drawn round Sc.

S11, with 56 atoms in the cell that was calculated:
P1; a 5.928, b 6.506, c 17.684, α 83.9, β 88.0, γ 90.0
Sc 0.170 0.195 0.800
Sc 0.670 0.947 0.794
Sc 0.247 0.288 0.479
Sc 0.270 0.992 0.638
Sc 0.748 0.532 0.498
Sc 0.170 0.695 0.800
Sc 0.670 0.447 0.794
Sc 0.247 0.788 0.479
Sc 0.273 0.492 0.638
Sc 0.748 0.030 0.505
Sb 0.292 0.904 0.940
Sb 0.708 0.243 0.645
Sb 0.292 0.405 0.940
Sb 0.708 0.737 0.645
H 0.700 0.583 0.366
H 0.254 0.057 0.413
H 0.256 0.557 0.412
H 0.133 0.276 0.290
H 0.412 0.023 0.530
H 0.953 0.781 0.206
H 0.001 0.955 0.767
H 0.350 0.459 0.752
H 0.104 0.362 0.260
H 0.583 0.412 0.916
H 0.222 0.258 0.584
H 0.072 0.524 0.527
H 0.277 0.060 0.121
H 0.847 0.722 0.203
H 0.581 0.798 0.458
H 0.185 0.227 0.692
H 0.498 0.692 0.812
H 0.351 0.959 0.752
H 0.384 0.599 0.153
H 0.498 0.192 0.812
H 0.824 0.557 0.366
H 0.576 0.265 0.251
H 0.918 0.798 0.459
H 0.918 0.290 0.459
H 0.434 0.848 0.266
H 0.221 0.757 0.584
H 0.768 0.613 0.030
H 0.839 0.684 0.840
H 0.752 0.118 0.035
H 0.378 0.755 0.287
H 0.582 0.911 0.916
H 0.415 0.524 0.528
H 0.581 0.290 0.459
H 0.367 0.530 0.122
H 0.881 0.634 0.045
H 0.075 0.023 0.530
H 0.184 0.726 0.692
H 0.001 0.454 0.768
H 0.839 0.183 0.840
H 0.244 0.106 0.157
H 0.863 0.128 0.053
H 0.682 0.224 0.268
Sc has 6 to 9 H at 1.86–2.35 Å (uncounted ones from 2.31); Sb has 0 or 1 H at 1.76 Å; H–H contacts of 0.74–0.76 Å.
Volume 12.10 Å³/atom. Energy +2.1 meV/atom.
By those neighbours, the Sc polyhedra share corners, edges and faces with one another and form sheets; no two Sb share an anion. All the bonds between cations and anions together form isolated groups and sheets.

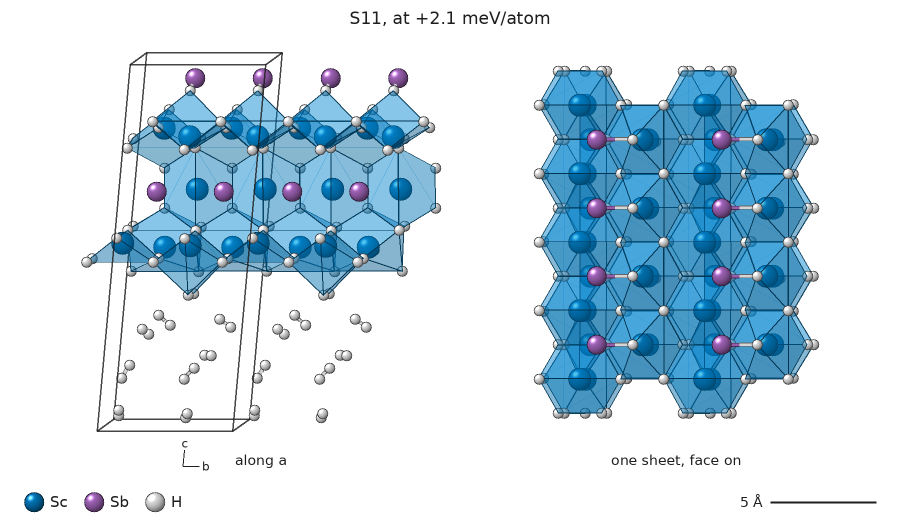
S11, at +2.1 meV/atom, seen along a (left) and as one sheet, face on (right), with its conventional cell outlined. Polyhedra are drawn round Sc.

S12, with 56 atoms in the cell that was calculated:
P1; a 3.298, b 13.384, c 13.702, α 87.6, β 83.2, γ 90.0
Sc 0.469 0.987 0.153
Sc 0.648 0.979 0.793
Sc 0.049 0.857 0.990
Sc 0.074 0.133 0.939
Sc 0.858 0.970 0.375
Sc 0.625 0.715 0.835
Sc 0.934 0.193 0.221
Sc 0.254 0.022 0.580
Sc 0.524 0.318 0.039
Sc 0.056 0.519 0.972
Sb 0.117 0.339 0.851
Sb 0.344 0.156 0.399
Sb 0.204 0.828 0.682
Sb 0.515 0.679 0.058
H 0.460 0.129 0.169
H 0.597 0.856 0.893
H 0.402 0.924 0.291
H 0.168 0.052 0.751
H 0.542 0.460 0.001
H 0.453 0.280 0.185
H 0.214 0.170 0.660
H 0.317 0.932 0.452
H 0.546 0.178 0.996
H 0.530 0.925 0.029
H 0.010 0.043 0.068
H 0.098 0.980 0.893
H 0.379 0.695 0.325
H 0.759 0.318 0.567
H 0.755 0.591 0.722
H 0.889 0.358 0.268
H 0.009 0.231 0.071
H 0.114 0.613 0.846
H 0.787 0.991 0.513
H 0.715 0.041 0.657
H 0.323 0.380 0.449
H 0.938 0.810 0.427
H 0.443 0.511 0.220
H 0.227 0.500 0.603
H 0.854 0.554 0.413
H 0.321 0.643 0.489
H 0.739 0.327 0.620
H 0.434 0.713 0.273
H 0.908 0.331 0.317
H 0.624 0.626 0.695
H 0.241 0.189 0.606
H 0.004 0.401 0.079
H 0.097 0.758 0.892
H 0.929 0.035 0.232
H 0.613 0.104 0.860
H 0.975 0.894 0.140
H 0.765 0.802 0.397
H 0.344 0.433 0.432
H 0.230 0.468 0.649
H 0.408 0.478 0.265
H 0.867 0.569 0.360
H 0.293 0.681 0.527
Sc has 4 to 9 H at 1.87–2.32 Å (uncounted ones from 2.32); H–H contacts of 0.74–0.76 Å.
Volume 10.71 Å³/atom. Energy +2.2 meV/atom.
By those neighbours, the Sc polyhedra share corners, edges and faces with one another and form a three-dimensional network; no two Sb share an anion. All the bonds between cations and anions together form isolated groups and a three-dimensional network.

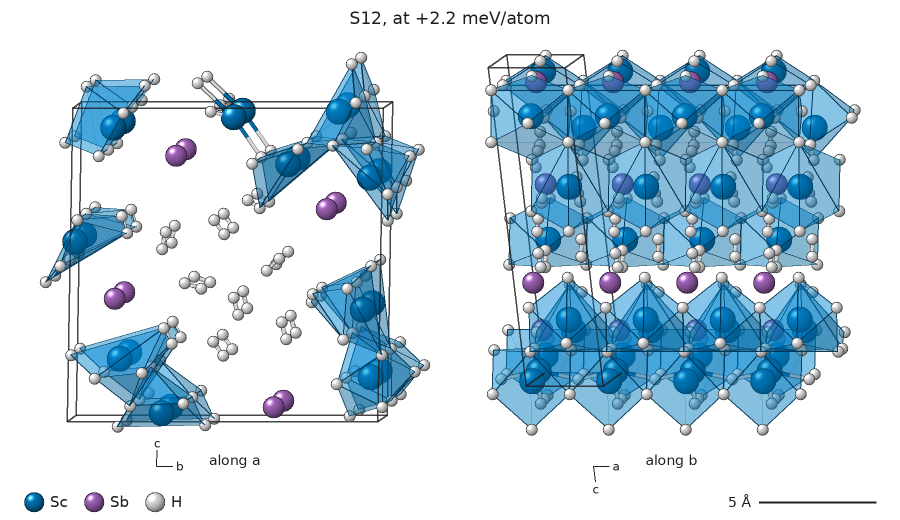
S12, at +2.2 meV/atom, seen along a (left) and along b (right), with its conventional cell outlined. Polyhedra are drawn round Sc where four to nine neighbours enclose it.

S19, with 56 atoms in the cell that was calculated:
P1; a 5.911, b 6.506, c 17.802, α 95.5, β 91.2, γ 90.0
Sc 0.821 0.804 0.803
Sc 0.329 0.051 0.791
Sc 0.780 0.721 0.483
Sc 0.842 0.012 0.644
Sc 0.277 0.474 0.498
Sc 0.821 0.304 0.803
Sc 0.323 0.552 0.794
Sc 0.780 0.219 0.484
Sc 0.723 0.512 0.641
Sc 0.286 0.976 0.507
Sb 0.690 0.090 0.940
Sb 0.287 0.758 0.645
Sb 0.688 0.591 0.941
Sb 0.287 0.267 0.645
H 0.330 0.434 0.367
H 0.448 0.717 0.461
H 0.761 0.452 0.417
H 0.818 0.737 0.291
H 0.786 0.747 0.589
H 0.064 0.186 0.217
H 0.993 0.042 0.758
H 0.644 0.541 0.755
H 0.827 0.641 0.265
H 0.398 0.584 0.916
H 0.958 0.983 0.535
H 0.110 0.720 0.461
H 0.705 0.937 0.120
H 0.148 0.265 0.208
H 0.448 0.211 0.461
H 0.806 0.769 0.697
H 0.493 0.307 0.813
H 0.652 0.041 0.754
H 0.658 0.377 0.153
H 0.493 0.806 0.813
H 0.203 0.448 0.368
H 0.337 0.708 0.198
H 0.109 0.208 0.461
H 0.787 0.953 0.418
H 0.567 0.148 0.267
H 0.787 0.248 0.589
H 0.214 0.377 0.035
H 0.153 0.305 0.839
H 0.219 0.875 0.030
H 0.635 0.226 0.291
H 0.401 0.083 0.913
H 0.952 0.482 0.528
H 0.605 0.483 0.532
H 0.662 0.440 0.120
H 0.102 0.359 0.051
H 0.618 0.983 0.532
H 0.805 0.283 0.697
H 0.992 0.546 0.773
H 0.153 0.822 0.839
H 0.738 0.885 0.154
H 0.112 0.861 0.050
H 0.256 0.727 0.229
Sc has 6 to 9 H at 1.87–2.35 Å (uncounted ones from 2.36); Sb has 0 or 1 H at 1.76 Å; H–H contacts of 0.74–0.76 Å.
Volume 12.16 Å³/atom. Energy +4.0 meV/atom.
By those neighbours, the Sc polyhedra share corners, edges and faces with one another and form sheets; no two Sb share an anion. All the bonds between cations and anions together form isolated groups and sheets.

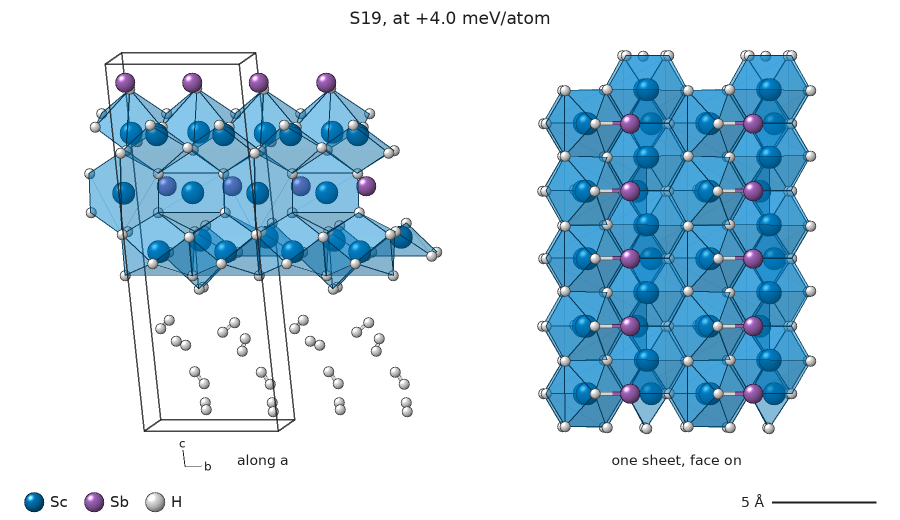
S19, at +4.0 meV/atom, seen along a (left) and as one sheet, face on (right), with its conventional cell outlined. Polyhedra are drawn round Sc.

S25, with 56 atoms in the cell that was calculated:
P1; a 5.926, b 6.468, c 17.711, α 84.8, β 88.0, γ 89.9
Sc 0.506 0.929 0.203
Sc 0.019 0.175 0.224
Sc 0.951 0.103 0.519
Sc 0.540 0.139 0.363
Sc 0.448 0.851 0.530
Sc 0.509 0.430 0.208
Sc 0.014 0.676 0.213
Sc 0.947 0.603 0.517
Sc 0.406 0.640 0.371
Sc 0.449 0.348 0.529
Sb 0.349 0.683 0.075
Sb 0.974 0.888 0.372
Sb 0.338 0.247 0.076
Sb 0.972 0.390 0.373
H 0.570 0.311 0.756
H 0.462 0.083 0.598
H 0.432 0.583 0.597
H 0.869 0.566 0.651
H 0.461 0.881 0.423
H 0.406 0.073 0.898
H 0.329 0.672 0.257
H 0.680 0.675 0.236
H 0.996 0.574 0.651
H 0.897 0.435 0.948
H 0.277 0.109 0.490
H 0.631 0.111 0.481
H 0.074 0.229 0.789
H 0.446 0.017 0.865
H 0.117 0.840 0.557
H 0.507 0.891 0.312
H 0.848 0.424 0.177
H 0.843 0.951 0.174
H 0.825 0.786 0.813
H 0.682 0.165 0.255
H 0.520 0.376 0.724
H 0.265 0.819 0.752
H 0.276 0.612 0.481
H 0.624 0.611 0.485
H 0.874 0.090 0.650
H 0.459 0.370 0.423
H 0.324 0.593 0.891
H 0.179 0.425 0.218
H 0.842 0.990 0.947
H 0.994 0.050 0.651
H 0.344 0.161 0.260
H 0.117 0.346 0.557
H 0.774 0.843 0.556
H 0.746 0.762 0.783
H 0.329 0.523 0.860
H 0.774 0.343 0.556
H 0.500 0.412 0.315
H 0.179 0.932 0.200
H 0.785 0.483 0.941
H 0.989 0.306 0.801
H 0.950 0.941 0.959
H 0.323 0.885 0.721
Sc has 6 to 9 H at 1.87–2.39 Å (uncounted ones from 2.43); H–H contacts of 0.74–0.75 Å.
Volume 12.07 Å³/atom. Energy +4.8 meV/atom.
By those neighbours, the Sc polyhedra share corners, edges and faces with one another and form sheets; no two Sb share an anion. All the bonds between cations and anions together form isolated groups and sheets.

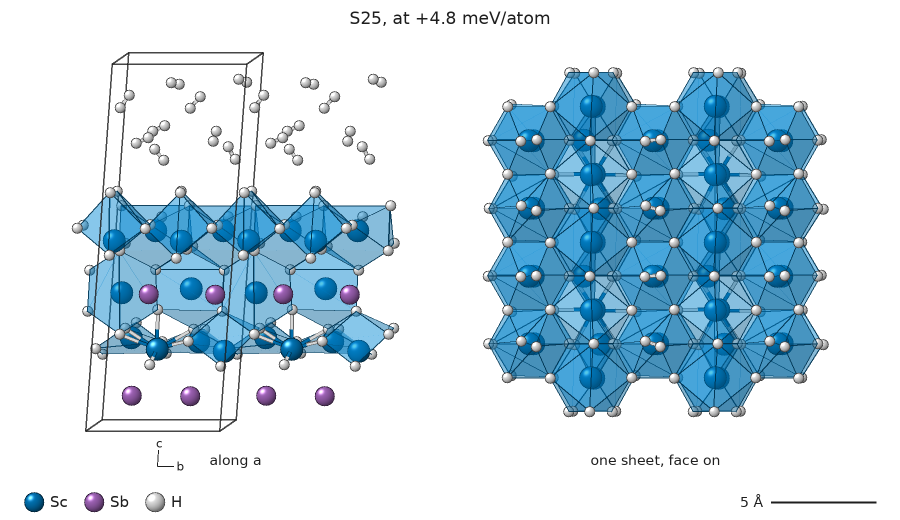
S25, at +4.8 meV/atom, seen along a (left) and as one sheet, face on (right), with its conventional cell outlined. Polyhedra are drawn round Sc where four to nine neighbours enclose it.

S151, with 56 atoms in the cell that was calculated:
P1; a 5.658, b 5.680, c 22.450, α 86.6, β 83.5, γ 78.1
Sc 0.736 0.128 0.331
Sc 0.019 0.819 0.680
Sc 0.661 0.545 0.451
Sc 0.913 0.176 0.570
Sc 0.111 0.652 0.521
Sc 0.245 0.139 0.448
Sc 0.211 0.635 0.367
Sc 0.540 0.794 0.590
Sc 0.357 0.252 0.673
Sc 0.490 0.777 0.746
Sb 0.758 0.021 0.463
Sb 0.243 0.137 0.317
Sb 0.734 0.629 0.320
Sb 0.813 0.397 0.679
H 0.799 0.529 0.536
H 0.539 0.544 0.947
H 0.372 0.769 0.081
H 0.355 0.710 0.054
H 0.901 0.605 0.008
H 0.817 0.816 0.759
H 0.798 0.691 0.164
H 0.848 0.146 0.231
H 0.044 0.425 0.837
H 0.553 0.148 0.592
H 0.342 0.694 0.205
H 0.242 0.650 0.193
H 0.604 0.921 0.669
H 0.253 0.569 0.726
H 0.816 0.739 0.133
H 0.718 0.129 0.231
H 0.030 0.422 0.871
H 0.451 0.588 0.527
H 0.195 0.999 0.725
H 0.214 0.957 0.530
H 0.030 0.493 0.442
H 0.464 0.124 0.751
H 0.210 0.028 0.622
H 0.190 0.306 0.528
H 0.440 0.478 0.944
H 0.954 0.687 0.986
H 0.269 0.602 0.618
H 0.307 0.773 0.442
H 0.397 0.415 0.426
H 0.897 0.835 0.592
H 0.154 0.104 0.950
H 0.696 0.999 0.901
H 0.179 0.221 0.130
H 0.300 0.895 0.839
H 0.196 0.868 0.824
H 0.237 0.200 0.159
H 0.544 0.429 0.807
H 0.679 0.240 0.075
H 0.772 0.163 0.055
H 0.566 0.514 0.829
H 0.736 0.981 0.868
H 0.225 0.060 0.976
Sc has 2 to 8 H at 1.90–2.41 Å (uncounted ones from 2.34); H–H contacts of 0.74–0.76 Å.
Volume 12.52 Å³/atom. Energy +12.0 meV/atom.
By those neighbours, the Sc polyhedra share corners, edges and faces with one another and form isolated groups and sheets; no two Sb share an anion. All the bonds between cations and anions together form isolated groups and sheets.

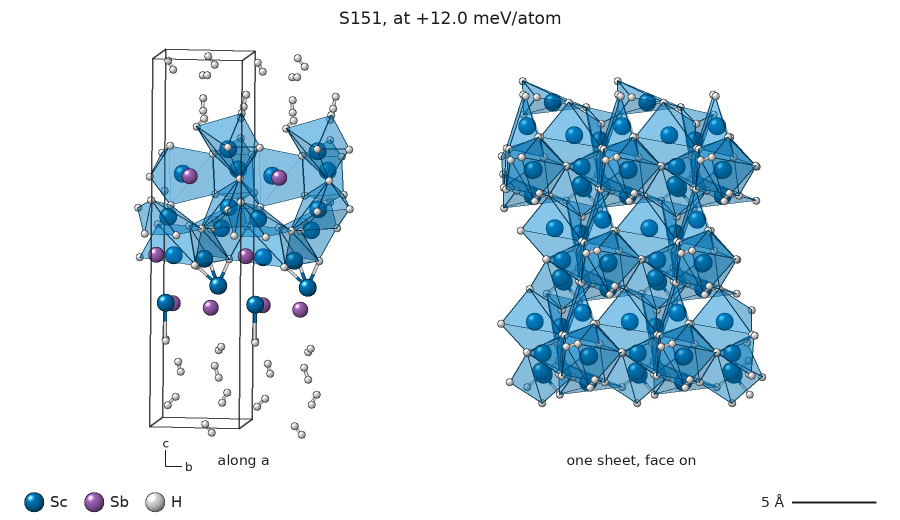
S151, at +12.0 meV/atom, seen along a (left) and as one sheet, face on (right), with its conventional cell outlined. Polyhedra are drawn round Sc where four to nine neighbours enclose it.

S183, with 56 atoms in the cell that was calculated:
P1; a 5.657, b 5.839, c 22.361, α 86.0, β 89.9, γ 78.8
Sc 0.683 0.750 0.348
Sc 0.490 0.081 0.466
Sc 0.245 0.449 0.564
Sc 0.007 0.000 0.535
Sc 0.730 0.528 0.495
Sc 0.967 0.207 0.383
Sc 0.541 0.875 0.603
Sc 0.202 0.661 0.426
Sc 0.072 0.745 0.683
Sc 0.769 0.331 0.642
Sb 0.603 0.682 0.726
Sb 0.269 0.222 0.684
Sb 0.154 0.846 0.297
Sb 0.461 0.306 0.348
H 0.321 0.106 0.544
H 0.350 0.687 0.000
H 0.680 0.284 0.104
H 0.699 0.154 0.103
H 0.147 0.173 0.996
H 0.150 0.774 0.778
H 0.237 0.370 0.197
H 0.640 0.621 0.198
H 0.815 0.202 0.824
H 0.566 0.539 0.578
H 0.883 0.468 0.322
H 0.056 0.156 0.295
H 0.218 0.774 0.599
H 0.012 0.788 0.778
H 0.243 0.334 0.166
H 0.766 0.569 0.207
H 0.835 0.122 0.852
H 0.413 0.426 0.486
H 0.042 0.662 0.505
H 0.699 0.866 0.524
H 0.804 0.204 0.470
H 0.902 0.624 0.609
H 0.934 0.322 0.560
H 0.171 0.994 0.452
H 0.366 0.558 0.001
H 0.111 0.172 0.028
H 0.849 0.993 0.621
H 0.845 0.901 0.418
H 0.898 0.529 0.414
H 0.524 0.758 0.430
H 0.665 0.144 0.976
H 0.800 0.617 0.896
H 0.296 0.840 0.112
H 0.237 0.398 0.863
H 0.355 0.398 0.848
H 0.238 0.869 0.141
H 0.323 0.845 0.887
H 0.787 0.721 0.047
H 0.879 0.704 0.071
H 0.339 0.946 0.866
H 0.872 0.630 0.923
H 0.607 0.096 0.951
Sc has 4 to 8 H at 1.93–2.27 Å (uncounted ones from 2.37); Sb has 0 or 1 H at 1.79 Å; H–H contacts of 0.74–0.77 Å.
Volume 12.91 Å³/atom. Energy +13.4 meV/atom.
By those neighbours, the Sc polyhedra share corners and edges with one another and form sheets; no two Sb share an anion. All the bonds between cations and anions together form isolated groups and sheets.

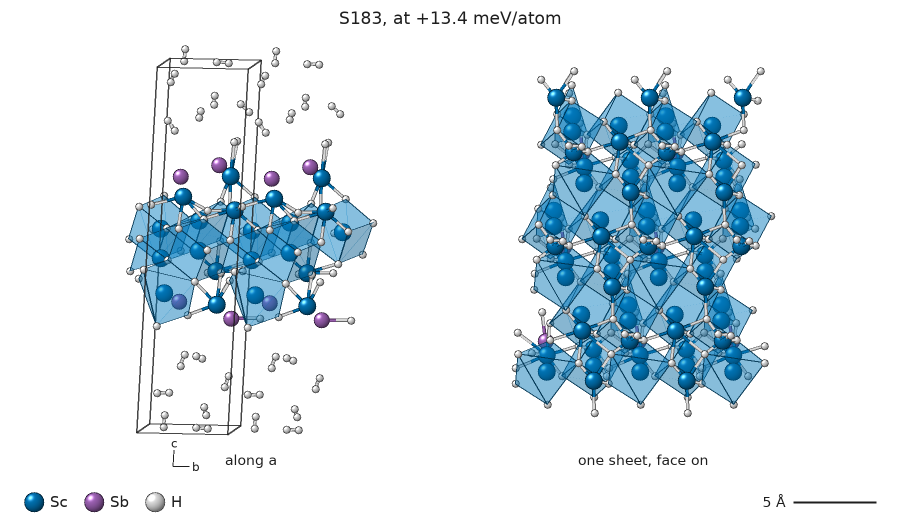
S183, at +13.4 meV/atom, seen along a (left) and as one sheet, face on (right), with its conventional cell outlined. Polyhedra are drawn round Sc where four to nine neighbours enclose it.

S377, with 56 atoms in the cell that was calculated:
P1; a 5.648, b 5.830, c 22.940, α 90.1, β 96.4, γ 99.7
Sc 0.027 0.540 0.644
Sc 0.793 0.194 0.525
Sc 0.508 0.801 0.429
Sc 0.273 0.261 0.462
Sc 0.031 0.728 0.501
Sc 0.772 0.349 0.392
Sc 0.533 0.644 0.564
Sc 0.271 0.460 0.315
Sc 0.326 0.103 0.605
Sc 0.992 0.892 0.357
Sb 0.780 0.516 0.274
Sb 0.846 0.020 0.642
Sb 0.468 0.982 0.312
Sb 0.518 0.502 0.684
H 0.201 0.925 0.436
H 0.446 0.490 0.995
H 0.445 0.906 0.902
H 0.508 0.939 0.932
H 0.058 0.716 0.973
H 0.303 0.405 0.221
H 0.751 0.903 0.797
H 0.134 0.495 0.796
H 0.923 0.972 0.181
H 0.822 0.688 0.418
H 0.334 0.048 0.787
H 0.213 0.004 0.796
H 0.458 0.461 0.397
H 0.165 0.393 0.221
H 0.789 0.966 0.825
H 0.000 0.490 0.793
H 0.928 0.036 0.153
H 0.715 0.844 0.507
H 0.970 0.400 0.470
H 0.334 0.605 0.487
H 0.112 0.075 0.525
H 0.153 0.617 0.386
H 0.871 0.050 0.434
H 0.479 0.298 0.541
H 0.516 0.553 0.022
H 0.924 0.687 0.966
H 0.088 0.243 0.373
H 0.853 0.526 0.561
H 0.227 0.753 0.582
H 0.571 0.154 0.451
H 0.813 0.042 0.029
H 0.878 0.522 0.125
H 0.566 0.385 0.871
H 0.354 0.736 0.133
H 0.478 0.744 0.149
H 0.617 0.501 0.860
H 0.383 0.275 0.109
H 0.036 0.275 0.917
H 0.094 0.170 0.922
H 0.402 0.174 0.127
H 0.922 0.499 0.097
H 0.714 0.082 0.043
Sc has 2 to 8 H at 1.93–2.36 Å (uncounted ones from 2.41); H–H contacts of 0.74–0.77 Å.
Volume 13.21 Å³/atom. Energy +17.6 meV/atom.
By those neighbours, the Sc polyhedra share corners, edges and faces with one another and form sheets; no two Sb share an anion. All the bonds between cations and anions together form isolated groups and sheets.

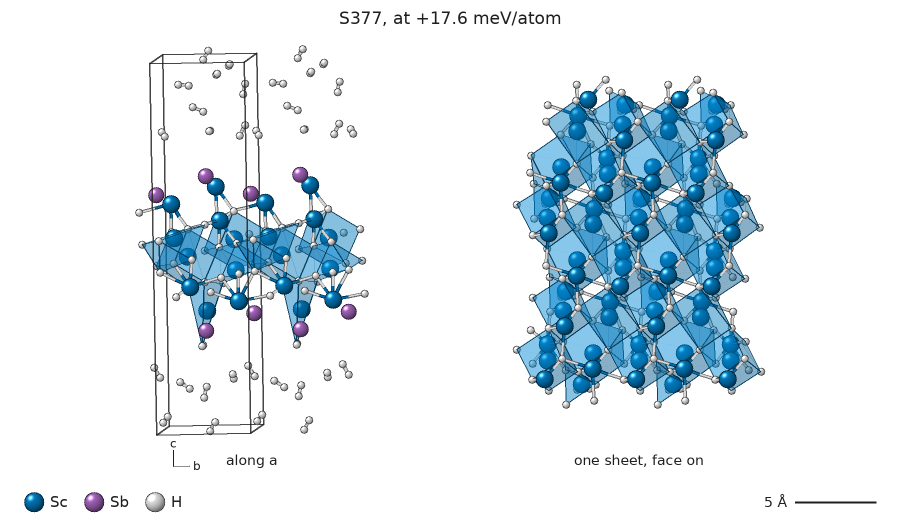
S377, at +17.6 meV/atom, seen along a (left) and as one sheet, face on (right), with its conventional cell outlined. Polyhedra are drawn round Sc where four to nine neighbours enclose it.

S451, with 56 atoms in the cell that was calculated:
P1; a 5.654, b 5.795, c 22.960, α 89.6, β 83.1, γ 80.6
Sc 0.024 0.457 0.355
Sc 0.790 0.798 0.474
Sc 0.497 0.202 0.570
Sc 0.274 0.739 0.537
Sc 0.022 0.262 0.500
Sc 0.769 0.644 0.608
Sc 0.530 0.355 0.437
Sc 0.260 0.542 0.685
Sc 0.326 0.900 0.392
Sc 0.984 0.108 0.646
Sb 0.770 0.494 0.727
Sb 0.846 0.978 0.357
Sb 0.459 0.019 0.687
Sb 0.514 0.488 0.316
H 0.642 0.502 0.518
H 0.439 0.509 0.004
H 0.436 0.104 0.100
H 0.499 0.071 0.070
H 0.049 0.289 0.028
H 0.293 0.592 0.779
H 0.752 0.097 0.202
H 0.131 0.510 0.206
H 0.920 0.030 0.821
H 0.816 0.291 0.584
H 0.335 0.958 0.213
H 0.211 0.997 0.205
H 0.448 0.540 0.605
H 0.154 0.605 0.780
H 0.791 0.034 0.173
H 0.998 0.513 0.208
H 0.920 0.964 0.849
H 0.712 0.140 0.493
H 0.974 0.609 0.531
H 0.186 0.072 0.564
H 0.107 0.921 0.474
H 0.134 0.389 0.614
H 0.581 0.859 0.551
H 0.471 0.707 0.455
H 0.506 0.444 0.978
H 0.915 0.317 0.033
H 0.075 0.764 0.623
H 0.855 0.468 0.436
H 0.221 0.248 0.419
H 0.316 0.390 0.512
H 0.802 0.952 0.973
H 0.870 0.480 0.876
H 0.561 0.623 0.130
H 0.346 0.260 0.867
H 0.471 0.258 0.852
H 0.614 0.505 0.139
H 0.374 0.722 0.892
H 0.031 0.730 0.081
H 0.092 0.833 0.078
H 0.397 0.822 0.873
H 0.916 0.500 0.904
H 0.705 0.912 0.959
Sc has 2 to 9 H at 1.97–2.35 Å; H–H contacts of 0.74–0.77 Å.
Volume 13.15 Å³/atom. Energy +18.7 meV/atom.
By those neighbours, the Sc polyhedra share corners, edges and faces with one another and form sheets; no two Sb share an anion. All the bonds between cations and anions together form isolated groups and sheets.

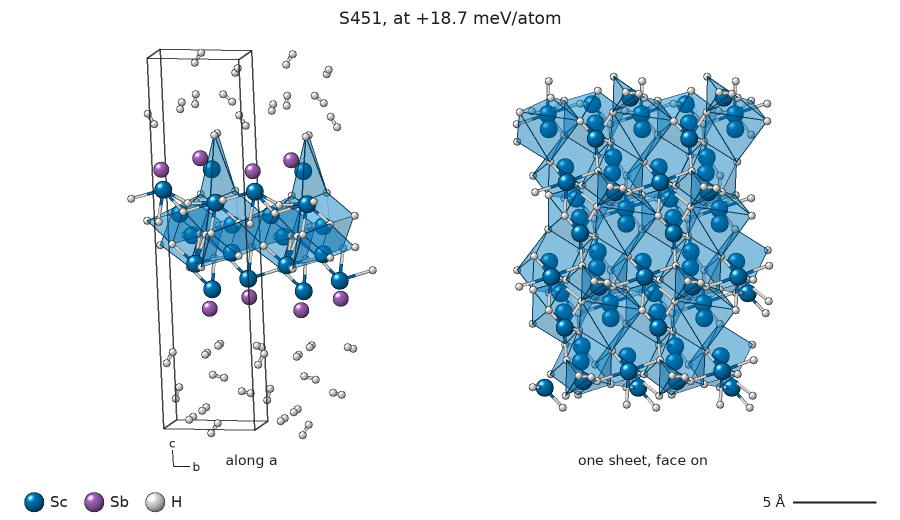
S451, at +18.7 meV/atom, seen along a (left) and as one sheet, face on (right), with its conventional cell outlined. Polyhedra are drawn round Sc where four to nine neighbours enclose it.

The lowest state's formation energy from the elements is -0.319 eV per atom. It lies at +71.8 meV/atom against the lowest mixture of the competing phases that were tried. At 0 K in this potential, Sc5Sb2H21 is unstable against decomposition into Sb, ScH3 and H2. In this potential, at 100 K Sc5Sb2H21 is unstable, and would split into ScH3, ScSb and H2 gas; at 200, 300, 450, 600, 750 and 900 K it is unstable, and would split into ScH2, ScSb and H2 gas.
